# The melt: density, structure, diffusion, conductivity and viscosity: Sr6Ti3Ge2RuO18, polymorph F1

The nominal charges in Sr6Ti3Ge2RuO18 are Sr +2, Ti +4, Ge +4, Ru +4 and O -2.

Classical molecular dynamics of the melt in a learned interatomic potential, with diffusion from mean squared displacements and viscosity from the Green–Kubo relation. A melt has no memory of a polymorph, so this holds for the composition. The box holds 480 atoms for 82 ps, so the melt cannot part into two liquids or lose a gas as a real one might, and diffusion in so small a box is somewhat too slow. The nuclei are classical, and the potential has no explicit electrons.

A box of 480 atoms was melted at 3200 K and drawn out into a cube. Copies were run at 1.05, 1.2 and 1.35 times 2400 K, from which a slab of polymorph F1 showed signs of melting beside its melt in the runs on the crystal. The melting point may lie well below that. Each settled for 12 ps and was measured for 20 ps at zero pressure, and then ran for 50 ps at its mean volume with a weak thermostat. The time step was 2 fs.

A run is left out if it swelled to over 2.5 times the volume of the crystal at rest, as when something boils off, or if its volume drifted steadily by over 6% from the first three tenths of the measured stretch to the last three. So is any run hotter than one that swelled.

| T (K) | Volume over the crystal's | Drift (%) | Kept |
| --- | --- | --- | --- |
| 2520 | 1.58 ± 0.01 | 1.1 | yes |
| 2880 | 1.64 ± 0.01 | 0.0 | yes |
| 3240 | 1.72 ± 0.02 | -1.0 | yes |

## Density and heat capacity

The enthalpy is measured from the crystal at rest, whose volume is 11.47 Å³ per atom. Errors are from five blocks, and are doubled, since a melt's blocks are correlated. The density is 1.66054 × 40.121/V, where 40.121 is the mean atomic mass.

| T set (K) | T found (K) | Enthalpy (meV/atom) | V (Å³/atom) | Density (g/cm³) |
| --- | --- | --- | --- | --- |
| 2520 | 2520 | 966.5 ± 2.7 | 18.15 ± 0.07 | 3.671 ± 0.015 |
| 2880 | 2881 | 1093.7 ± 12.6 | 18.82 ± 0.14 | 3.540 ± 0.027 |
| 3240 | 3228 | 1227.6 ± 19.1 | 19.67 ± 0.19 | 3.387 ± 0.033 |

A melt that is still settling, or boiling, shows a drift. These are successive tenths of each measured stretch, as the enthalpy and V.

| Tenth | 2520 K | 2880 K | 3240 K |
| --- | --- | --- | --- |
| 1 | 955.9, 18.34 | 1109.2, 18.68 | 1226.9, 19.86 |
| 2 | 974.3, 18.05 | 1117.9, 19.01 | 1239.5, 19.40 |
| 3 | 958.7, 17.80 | 1092.5, 18.99 | 1261.7, 19.94 |
| 4 | 978.3, 18.34 | 1064.7, 18.80 | 1249.8, 20.05 |
| 5 | 967.1, 18.33 | 1087.4, 18.76 | 1207.4, 19.78 |
| 6 | 974.6, 17.93 | 1075.7, 18.33 | 1202.5, 19.73 |
| 7 | 959.9, 17.92 | 1107.8, 18.96 | 1200.8, 19.31 |
| 8 | 967.9, 18.24 | 1088.8, 18.75 | 1213.8, 19.66 |
| 9 | 965.2, 18.20 | 1105.5, 19.01 | 1246.4, 19.45 |
| 10 | 963.4, 18.32 | 1087.3, 18.92 | 1227.3, 19.49 |

A straight line's slope is Σ (T − T̄) y / Σ (T − T̄)², with the temperatures found, and its error is from the points' errors or their scatter, whichever is larger. With y = ln V the expansion is 28.47/250665 = 114 ± 15 × 10⁻⁶/K, and with y the enthalpy the heat capacity is 92403/250665 = 0.3686 meV/K per atom, or 4.28 ± 0.31 k.

## Structure

g(r) is the density of one element's atoms at a distance r from another's, over their mean density. It was gathered in steps of 0.05 Å, and is printed in steps of 0.1 Å from the first that isn't empty.

At 2520 K:

| r (Å) | O–O | O–Ti | O–Ge | O–Sr | O–Ru | Ti–Ti | Ti–Ge | Ti–Sr | Ti–Ru | Ge–Ge | Ge–Sr | Ge–Ru | Sr–Sr | Sr–Ru | Ru–Ru |
| --- | --- | --- | --- | --- | --- | --- | --- | --- | --- | --- | --- | --- | --- | --- | --- |
| 1.45 | 0 | 0.01 | 0.01 | 0 | 0.01 | 0 | 0 | 0 | 0 | 0 | 0 | 0 | 0 | 0 | 0 |
| 1.55 | 0 | 0.35 | 0.80 | 0 | 0.17 | 0 | 0 | 0 | 0 | 0 | 0 | 0 | 0 | 0 | 0 |
| 1.65 | 0 | 3.03 | 6.02 | 0 | 2.22 | 0 | 0 | 0 | 0 | 0 | 0 | 0 | 0 | 0 | 0 |
| 1.75 | 0 | 7.08 | 10.79 | 0 | 5.53 | 0 | 0 | 0 | 0 | 0 | 0 | 0 | 0 | 0 | 0 |
| 1.85 | 0 | 7.26 | 7.35 | 0 | 6.20 | 0 | 0 | 0 | 0 | 0 | 0 | 0 | 0 | 0 | 0 |
| 1.95 | 0 | 5.01 | 3.07 | 0.04 | 4.90 | 0 | 0 | 0 | 0 | 0 | 0 | 0 | 0 | 0 | 0 |
| 2.05 | 0.01 | 2.89 | 1.09 | 0.27 | 2.74 | 0 | 0 | 0 | 0 | 0 | 0 | 0 | 0 | 0 | 0.30 |
| 2.15 | 0.03 | 1.54 | 0.42 | 0.86 | 1.75 | 0 | 0 | 0 | 0 | 0 | 0 | 0.02 | 0 | 0 | 0.09 |
| 2.25 | 0.11 | 0.91 | 0.19 | 1.80 | 1.03 | 0 | 0 | 0 | 0.01 | 0 | 0 | 0.02 | 0 | 0 | 0.76 |
| 2.35 | 0.28 | 0.54 | 0.12 | 2.48 | 0.63 | 0 | 0 | 0 | 0.03 | 0 | 0 | 0.02 | 0 | 0 | 1.33 |
| 2.45 | 0.60 | 0.37 | 0.07 | 2.74 | 0.42 | 0 | 0.04 | 0 | 0.09 | 0.02 | 0 | 0.07 | 0 | 0 | 2.02 |
| 2.55 | 0.99 | 0.27 | 0.08 | 2.60 | 0.31 | 0.04 | 0.03 | 0 | 0.25 | 0.07 | 0.01 | 0.08 | 0 | 0.03 | 1.72 |
| 2.65 | 1.45 | 0.22 | 0.10 | 2.19 | 0.28 | 0.13 | 0.24 | 0.02 | 0.48 | 0.20 | 0.05 | 0.31 | 0 | 0.04 | 2.47 |
| 2.75 | 1.82 | 0.20 | 0.11 | 1.84 | 0.26 | 0.65 | 0.55 | 0.05 | 0.75 | 0.37 | 0.15 | 0.44 | 0.01 | 0.12 | 1.95 |
| 2.85 | 2.00 | 0.23 | 0.14 | 1.50 | 0.25 | 0.91 | 0.75 | 0.21 | 0.97 | 0.59 | 0.38 | 0.53 | 0.01 | 0.27 | 1.60 |
| 2.95 | 2.00 | 0.25 | 0.19 | 1.24 | 0.29 | 1.32 | 1.10 | 0.42 | 1.20 | 1.02 | 0.87 | 0.66 | 0.03 | 0.48 | 1.54 |
| 3.05 | 1.86 | 0.27 | 0.21 | 1.04 | 0.31 | 1.52 | 1.52 | 0.87 | 1.13 | 1.07 | 1.57 | 0.90 | 0.09 | 0.85 | 1.63 |
| 3.15 | 1.60 | 0.30 | 0.30 | 0.89 | 0.38 | 1.70 | 1.67 | 1.29 | 1.28 | 1.24 | 1.98 | 0.93 | 0.19 | 1.27 | 1.57 |
| 3.25 | 1.36 | 0.35 | 0.38 | 0.81 | 0.45 | 1.70 | 1.81 | 1.88 | 1.24 | 1.24 | 2.31 | 0.80 | 0.30 | 1.82 | 1.03 |
| 3.35 | 1.15 | 0.42 | 0.47 | 0.73 | 0.51 | 1.91 | 1.98 | 2.24 | 1.17 | 1.30 | 2.64 | 0.78 | 0.49 | 2.06 | 1.04 |
| 3.45 | 1.01 | 0.49 | 0.55 | 0.68 | 0.57 | 1.79 | 1.80 | 2.39 | 1.11 | 1.05 | 2.81 | 0.89 | 0.69 | 2.16 | 0.87 |
| 3.55 | 0.94 | 0.60 | 0.62 | 0.69 | 0.60 | 1.83 | 1.56 | 2.47 | 1.07 | 0.78 | 2.62 | 0.89 | 0.91 | 2.26 | 0.76 |
| 3.65 | 0.88 | 0.67 | 0.72 | 0.68 | 0.71 | 1.45 | 1.35 | 2.41 | 1.01 | 0.52 | 2.53 | 0.76 | 1.12 | 2.19 | 1.07 |
| 3.75 | 0.83 | 0.76 | 0.82 | 0.68 | 0.73 | 1.12 | 0.86 | 2.35 | 0.98 | 0.34 | 2.52 | 0.56 | 1.35 | 2.25 | 0.83 |
| 3.85 | 0.82 | 0.86 | 0.87 | 0.70 | 0.86 | 0.83 | 0.58 | 2.27 | 0.75 | 0.27 | 2.27 | 0.66 | 1.54 | 2.06 | 0.67 |
| 3.95 | 0.79 | 0.96 | 1.03 | 0.74 | 0.94 | 0.69 | 0.47 | 2.00 | 0.69 | 0.31 | 2.03 | 0.56 | 1.50 | 1.95 | 0.64 |
| 4.05 | 0.79 | 1.02 | 1.09 | 0.76 | 1.01 | 0.52 | 0.45 | 1.83 | 0.77 | 0.19 | 1.79 | 0.50 | 1.60 | 1.75 | 0.69 |
| 4.15 | 0.78 | 1.12 | 1.20 | 0.81 | 1.09 | 0.39 | 0.42 | 1.52 | 0.51 | 0.26 | 1.43 | 0.44 | 1.62 | 1.54 | 0.50 |
| 4.25 | 0.81 | 1.21 | 1.21 | 0.87 | 1.13 | 0.43 | 0.42 | 1.32 | 0.58 | 0.40 | 1.22 | 0.55 | 1.58 | 1.29 | 0.53 |
| 4.35 | 0.79 | 1.25 | 1.26 | 0.94 | 1.16 | 0.38 | 0.38 | 1.11 | 0.59 | 0.40 | 0.97 | 0.55 | 1.50 | 1.23 | 0.55 |
| 4.45 | 0.83 | 1.31 | 1.30 | 1.00 | 1.19 | 0.43 | 0.46 | 0.95 | 0.58 | 0.43 | 0.80 | 0.54 | 1.39 | 1.05 | 0.48 |
| 4.55 | 0.84 | 1.30 | 1.27 | 1.08 | 1.20 | 0.47 | 0.54 | 0.87 | 0.61 | 0.56 | 0.76 | 0.59 | 1.39 | 0.91 | 0.52 |
| 4.65 | 0.87 | 1.25 | 1.25 | 1.14 | 1.16 | 0.54 | 0.54 | 0.73 | 0.72 | 0.54 | 0.63 | 0.69 | 1.25 | 0.85 | 0.58 |
| 4.75 | 0.91 | 1.23 | 1.20 | 1.19 | 1.15 | 0.56 | 0.67 | 0.70 | 0.67 | 0.69 | 0.59 | 0.76 | 1.16 | 0.74 | 0.67 |
| 4.85 | 0.94 | 1.18 | 1.12 | 1.26 | 1.14 | 0.59 | 0.69 | 0.63 | 0.81 | 0.76 | 0.56 | 0.80 | 1.07 | 0.76 | 0.55 |
| 4.95 | 0.99 | 1.13 | 1.06 | 1.26 | 1.11 | 0.64 | 0.74 | 0.61 | 0.85 | 0.83 | 0.55 | 0.86 | 0.99 | 0.68 | 0.74 |
| 5.05 | 1.02 | 1.04 | 1.00 | 1.26 | 1.04 | 0.79 | 0.86 | 0.62 | 0.94 | 1.11 | 0.51 | 0.87 | 0.94 | 0.71 | 0.76 |
| 5.15 | 1.03 | 1.00 | 1.00 | 1.19 | 1.05 | 0.77 | 0.98 | 0.60 | 0.92 | 1.08 | 0.56 | 1.00 | 0.87 | 0.65 | 0.95 |
| 5.25 | 1.07 | 0.97 | 0.98 | 1.16 | 1.02 | 0.84 | 0.98 | 0.62 | 1.00 | 1.19 | 0.56 | 1.05 | 0.82 | 0.63 | 0.72 |
| 5.35 | 1.09 | 0.97 | 0.97 | 1.10 | 0.98 | 0.95 | 1.04 | 0.63 | 1.09 | 1.22 | 0.61 | 1.25 | 0.79 | 0.66 | 0.95 |
| 5.45 | 1.10 | 0.93 | 0.95 | 1.06 | 0.98 | 1.01 | 1.14 | 0.66 | 1.21 | 1.22 | 0.59 | 1.13 | 0.76 | 0.72 | 0.96 |
| 5.55 | 1.10 | 0.94 | 0.94 | 1.02 | 0.96 | 1.11 | 1.27 | 0.66 | 1.24 | 1.26 | 0.69 | 1.24 | 0.78 | 0.75 | 0.94 |
| 5.65 | 1.10 | 0.93 | 0.95 | 0.98 | 0.97 | 1.12 | 1.29 | 0.72 | 1.26 | 1.32 | 0.71 | 1.28 | 0.78 | 0.73 | 1.33 |
| 5.75 | 1.08 | 0.93 | 0.97 | 0.94 | 0.95 | 1.18 | 1.32 | 0.79 | 1.39 | 1.42 | 0.79 | 1.22 | 0.77 | 0.78 | 1.17 |
| 5.85 | 1.07 | 0.96 | 0.95 | 0.91 | 0.99 | 1.15 | 1.35 | 0.84 | 1.28 | 1.45 | 0.85 | 1.17 | 0.81 | 0.83 | 1.17 |
| 5.95 | 1.06 | 0.93 | 0.97 | 0.91 | 1.01 | 1.21 | 1.26 | 0.88 | 1.29 | 1.32 | 0.89 | 1.19 | 0.83 | 0.81 | 1.03 |

At 2880 K:

| r (Å) | O–O | O–Ti | O–Ge | O–Sr | O–Ru | Ti–Ti | Ti–Ge | Ti–Sr | Ti–Ru | Ge–Ge | Ge–Sr | Ge–Ru | Sr–Sr | Sr–Ru | Ru–Ru |
| --- | --- | --- | --- | --- | --- | --- | --- | --- | --- | --- | --- | --- | --- | --- | --- |
| 1.45 | 0.01 | 0.01 | 0.02 | 0 | 0 | 0 | 0 | 0 | 0 | 0 | 0 | 0 | 0 | 0 | 0 |
| 1.55 | 0.01 | 0.49 | 1.10 | 0 | 0.29 | 0 | 0 | 0 | 0 | 0 | 0 | 0 | 0 | 0 | 0 |
| 1.65 | 0.01 | 3.39 | 6.41 | 0 | 2.55 | 0 | 0 | 0 | 0 | 0 | 0 | 0 | 0 | 0 | 0 |
| 1.75 | 0 | 7.13 | 10.10 | 0 | 5.81 | 0 | 0 | 0 | 0 | 0 | 0 | 0 | 0 | 0 | 0 |
| 1.85 | 0 | 7.12 | 6.97 | 0 | 5.92 | 0 | 0 | 0 | 0 | 0 | 0 | 0 | 0 | 0 | 0 |
| 1.95 | 0.01 | 4.94 | 3.36 | 0.06 | 4.52 | 0 | 0 | 0 | 0 | 0 | 0 | 0 | 0 | 0 | 0 |
| 2.05 | 0.01 | 2.92 | 1.38 | 0.36 | 2.93 | 0 | 0 | 0 | 0 | 0 | 0 | 0 | 0 | 0 | 0.10 |
| 2.15 | 0.05 | 1.66 | 0.61 | 1.05 | 1.75 | 0 | 0 | 0 | 0 | 0 | 0 | 0 | 0 | 0 | 0.38 |
| 2.25 | 0.15 | 0.91 | 0.26 | 1.88 | 1.12 | 0 | 0 | 0 | 0 | 0 | 0 | 0 | 0 | 0 | 0.71 |
| 2.35 | 0.32 | 0.60 | 0.16 | 2.43 | 0.66 | 0.01 | 0.01 | 0 | 0.05 | 0.02 | 0 | 0.06 | 0 | 0 | 1.31 |
| 2.45 | 0.64 | 0.38 | 0.11 | 2.57 | 0.49 | 0.04 | 0.06 | 0 | 0.14 | 0.07 | 0 | 0.23 | 0 | 0.01 | 1.34 |
| 2.55 | 1.02 | 0.30 | 0.12 | 2.43 | 0.38 | 0.10 | 0.15 | 0.01 | 0.21 | 0.15 | 0.02 | 0.26 | 0 | 0.02 | 2.28 |
| 2.65 | 1.46 | 0.26 | 0.13 | 2.17 | 0.34 | 0.25 | 0.27 | 0.04 | 0.46 | 0.21 | 0.08 | 0.32 | 0.01 | 0.06 | 2.24 |
| 2.75 | 1.77 | 0.25 | 0.15 | 1.79 | 0.29 | 0.48 | 0.53 | 0.07 | 0.88 | 0.37 | 0.24 | 0.49 | 0.01 | 0.19 | 1.49 |
| 2.85 | 1.93 | 0.24 | 0.17 | 1.48 | 0.28 | 1.14 | 0.79 | 0.24 | 0.87 | 0.66 | 0.43 | 0.72 | 0.02 | 0.38 | 1.27 |
| 2.95 | 1.91 | 0.25 | 0.21 | 1.24 | 0.33 | 1.36 | 1.05 | 0.52 | 1.11 | 1.05 | 0.86 | 0.93 | 0.05 | 0.61 | 1.30 |
| 3.05 | 1.81 | 0.28 | 0.24 | 1.06 | 0.35 | 1.58 | 1.19 | 0.91 | 1.35 | 1.10 | 1.49 | 0.90 | 0.12 | 0.93 | 0.97 |
| 3.15 | 1.60 | 0.33 | 0.32 | 0.94 | 0.44 | 1.73 | 1.45 | 1.43 | 1.31 | 1.57 | 1.89 | 1.19 | 0.22 | 1.35 | 0.99 |
| 3.25 | 1.34 | 0.35 | 0.39 | 0.83 | 0.44 | 1.85 | 1.61 | 1.89 | 1.21 | 1.92 | 2.24 | 0.97 | 0.38 | 1.63 | 1.28 |
| 3.35 | 1.17 | 0.42 | 0.47 | 0.77 | 0.48 | 1.84 | 1.52 | 2.13 | 1.18 | 1.46 | 2.40 | 1.17 | 0.53 | 1.86 | 1.24 |
| 3.45 | 1.04 | 0.50 | 0.53 | 0.73 | 0.58 | 1.74 | 1.48 | 2.29 | 1.29 | 1.41 | 2.59 | 0.96 | 0.72 | 2.06 | 1.47 |
| 3.55 | 0.95 | 0.55 | 0.65 | 0.67 | 0.65 | 1.68 | 1.31 | 2.40 | 1.11 | 1.00 | 2.64 | 1.04 | 0.93 | 1.90 | 1.18 |
| 3.65 | 0.89 | 0.66 | 0.72 | 0.71 | 0.71 | 1.54 | 1.13 | 2.33 | 1.20 | 0.74 | 2.50 | 0.83 | 1.13 | 2.08 | 0.84 |
| 3.75 | 0.85 | 0.76 | 0.79 | 0.69 | 0.73 | 1.25 | 0.74 | 2.36 | 0.95 | 0.53 | 2.36 | 0.74 | 1.27 | 2.09 | 0.89 |
| 3.85 | 0.81 | 0.87 | 0.88 | 0.71 | 0.83 | 0.95 | 0.65 | 2.17 | 0.85 | 0.39 | 2.18 | 0.71 | 1.42 | 1.94 | 0.79 |
| 3.95 | 0.80 | 0.94 | 0.93 | 0.74 | 0.95 | 0.72 | 0.53 | 1.99 | 0.60 | 0.27 | 1.98 | 0.62 | 1.51 | 1.91 | 0.66 |
| 4.05 | 0.80 | 1.03 | 1.07 | 0.79 | 1.02 | 0.55 | 0.46 | 1.79 | 0.84 | 0.27 | 1.70 | 0.48 | 1.49 | 1.74 | 0.49 |
| 4.15 | 0.80 | 1.10 | 1.13 | 0.84 | 1.07 | 0.48 | 0.40 | 1.57 | 0.62 | 0.35 | 1.55 | 0.69 | 1.49 | 1.56 | 0.76 |
| 4.25 | 0.79 | 1.16 | 1.19 | 0.86 | 1.13 | 0.42 | 0.43 | 1.33 | 0.59 | 0.39 | 1.25 | 0.58 | 1.53 | 1.33 | 0.52 |
| 4.35 | 0.82 | 1.19 | 1.24 | 0.94 | 1.12 | 0.42 | 0.48 | 1.14 | 0.48 | 0.42 | 1.01 | 0.63 | 1.45 | 1.21 | 0.43 |
| 4.45 | 0.85 | 1.25 | 1.30 | 1.01 | 1.17 | 0.43 | 0.51 | 1.05 | 0.59 | 0.48 | 0.88 | 0.61 | 1.40 | 0.97 | 0.52 |
| 4.55 | 0.86 | 1.28 | 1.28 | 1.06 | 1.17 | 0.48 | 0.50 | 0.85 | 0.60 | 0.59 | 0.79 | 0.71 | 1.31 | 0.94 | 0.57 |
| 4.65 | 0.89 | 1.22 | 1.23 | 1.12 | 1.13 | 0.53 | 0.62 | 0.78 | 0.62 | 0.55 | 0.66 | 0.76 | 1.21 | 0.82 | 0.62 |
| 4.75 | 0.91 | 1.22 | 1.16 | 1.18 | 1.15 | 0.48 | 0.68 | 0.73 | 0.76 | 0.62 | 0.65 | 0.73 | 1.18 | 0.86 | 0.60 |
| 4.85 | 0.95 | 1.17 | 1.09 | 1.23 | 1.12 | 0.63 | 0.74 | 0.69 | 0.77 | 0.76 | 0.56 | 0.82 | 1.04 | 0.84 | 0.65 |
| 4.95 | 0.98 | 1.10 | 1.07 | 1.23 | 1.05 | 0.63 | 0.78 | 0.67 | 0.77 | 0.77 | 0.58 | 0.95 | 1.01 | 0.73 | 0.72 |
| 5.05 | 0.99 | 1.05 | 1.05 | 1.23 | 1.08 | 0.72 | 0.91 | 0.64 | 0.77 | 0.94 | 0.60 | 0.91 | 1.01 | 0.71 | 0.94 |
| 5.15 | 1.04 | 1.00 | 1.00 | 1.19 | 1.00 | 0.74 | 0.91 | 0.63 | 0.88 | 0.99 | 0.54 | 0.97 | 0.89 | 0.71 | 0.86 |
| 5.25 | 1.05 | 0.99 | 0.97 | 1.17 | 1.05 | 0.84 | 1.05 | 0.67 | 0.88 | 1.08 | 0.61 | 1.10 | 0.85 | 0.72 | 0.82 |
| 5.35 | 1.08 | 0.97 | 0.96 | 1.11 | 0.99 | 0.90 | 1.16 | 0.67 | 0.95 | 0.95 | 0.62 | 1.12 | 0.87 | 0.69 | 0.64 |
| 5.45 | 1.08 | 0.97 | 0.98 | 1.06 | 0.99 | 0.99 | 1.16 | 0.67 | 1.11 | 1.18 | 0.62 | 1.15 | 0.83 | 0.74 | 0.80 |
| 5.55 | 1.08 | 0.96 | 0.97 | 1.03 | 1.00 | 1.09 | 1.20 | 0.72 | 1.06 | 1.25 | 0.67 | 1.29 | 0.80 | 0.78 | 1.04 |
| 5.65 | 1.07 | 0.97 | 0.98 | 0.98 | 0.96 | 1.04 | 1.33 | 0.75 | 1.05 | 1.24 | 0.71 | 1.24 | 0.82 | 0.78 | 0.96 |
| 5.75 | 1.08 | 0.95 | 0.99 | 0.96 | 0.98 | 1.10 | 1.29 | 0.80 | 1.20 | 1.29 | 0.80 | 1.23 | 0.83 | 0.78 | 0.92 |
| 5.85 | 1.04 | 0.96 | 0.96 | 0.95 | 0.99 | 1.16 | 1.42 | 0.84 | 1.23 | 1.23 | 0.82 | 1.34 | 0.81 | 0.86 | 0.93 |
| 5.95 | 1.07 | 0.94 | 1.00 | 0.91 | 0.94 | 1.18 | 1.31 | 0.90 | 1.11 | 1.32 | 0.89 | 1.35 | 0.87 | 0.85 | 0.86 |

At 3240 K:

| r (Å) | O–O | O–Ti | O–Ge | O–Sr | O–Ru | Ti–Ti | Ti–Ge | Ti–Sr | Ti–Ru | Ge–Ge | Ge–Sr | Ge–Ru | Sr–Sr | Sr–Ru | Ru–Ru |
| --- | --- | --- | --- | --- | --- | --- | --- | --- | --- | --- | --- | --- | --- | --- | --- |
| 1.25 | 0.01 | 0 | 0 | 0 | 0 | 0 | 0 | 0 | 0 | 0 | 0 | 0 | 0 | 0 | 0 |
| 1.35 | 0.01 | 0 | 0 | 0 | 0 | 0 | 0 | 0 | 0 | 0 | 0 | 0 | 0 | 0 | 0 |
| 1.45 | 0.01 | 0.03 | 0.05 | 0 | 0.01 | 0 | 0 | 0 | 0 | 0 | 0 | 0 | 0 | 0 | 0 |
| 1.55 | 0.01 | 0.66 | 1.39 | 0 | 0.44 | 0 | 0 | 0 | 0 | 0 | 0 | 0 | 0 | 0 | 0 |
| 1.65 | 0.01 | 3.71 | 6.60 | 0 | 2.79 | 0 | 0 | 0 | 0 | 0 | 0 | 0 | 0 | 0 | 0 |
| 1.75 | 0 | 7.07 | 9.32 | 0 | 5.92 | 0 | 0 | 0 | 0 | 0 | 0 | 0 | 0 | 0 | 0 |
| 1.85 | 0 | 7.00 | 7.07 | 0.02 | 6.16 | 0 | 0 | 0 | 0 | 0 | 0 | 0 | 0 | 0 | 0 |
| 1.95 | 0.01 | 5.02 | 3.57 | 0.11 | 4.61 | 0 | 0 | 0 | 0 | 0 | 0 | 0 | 0 | 0 | 0 |
| 2.05 | 0.02 | 3.05 | 1.55 | 0.47 | 2.90 | 0 | 0 | 0 | 0 | 0 | 0 | 0 | 0 | 0 | 0.11 |
| 2.15 | 0.07 | 1.77 | 0.70 | 1.14 | 1.65 | 0 | 0 | 0 | 0 | 0 | 0 | 0.03 | 0 | 0.01 | 0 |
| 2.25 | 0.17 | 1.02 | 0.38 | 1.93 | 1.01 | 0 | 0.01 | 0 | 0.03 | 0 | 0 | 0.02 | 0 | 0 | 0.27 |
| 2.35 | 0.36 | 0.61 | 0.24 | 2.45 | 0.72 | 0 | 0.01 | 0 | 0.01 | 0 | 0 | 0.11 | 0 | 0 | 1.62 |
| 2.45 | 0.66 | 0.46 | 0.19 | 2.55 | 0.55 | 0.02 | 0.06 | 0 | 0.22 | 0.12 | 0.01 | 0.14 | 0 | 0 | 0.63 |
| 2.55 | 1.07 | 0.32 | 0.16 | 2.38 | 0.39 | 0.10 | 0.22 | 0.02 | 0.27 | 0.12 | 0.04 | 0.29 | 0 | 0.03 | 0.93 |
| 2.65 | 1.39 | 0.29 | 0.15 | 2.05 | 0.32 | 0.33 | 0.36 | 0.04 | 0.49 | 0.37 | 0.08 | 0.58 | 0.01 | 0.08 | 1.08 |
| 2.75 | 1.71 | 0.25 | 0.18 | 1.74 | 0.29 | 0.59 | 0.65 | 0.12 | 0.73 | 0.56 | 0.26 | 0.60 | 0.01 | 0.21 | 1.18 |
| 2.85 | 1.88 | 0.26 | 0.18 | 1.48 | 0.28 | 1.11 | 0.96 | 0.29 | 0.86 | 0.75 | 0.53 | 0.71 | 0.02 | 0.46 | 1.16 |
| 2.95 | 1.89 | 0.27 | 0.22 | 1.22 | 0.30 | 1.27 | 1.12 | 0.60 | 1.00 | 0.90 | 0.89 | 0.63 | 0.07 | 0.68 | 1.20 |
| 3.05 | 1.77 | 0.29 | 0.27 | 1.05 | 0.31 | 1.51 | 1.29 | 1.07 | 1.35 | 1.13 | 1.48 | 0.95 | 0.13 | 1.01 | 1.00 |
| 3.15 | 1.58 | 0.32 | 0.33 | 0.93 | 0.45 | 1.59 | 1.43 | 1.36 | 1.40 | 1.40 | 1.85 | 0.84 | 0.23 | 1.41 | 0.90 |
| 3.25 | 1.36 | 0.36 | 0.40 | 0.85 | 0.43 | 1.67 | 1.62 | 1.80 | 1.29 | 1.53 | 2.23 | 1.02 | 0.38 | 1.65 | 1.02 |
| 3.35 | 1.21 | 0.45 | 0.46 | 0.79 | 0.55 | 1.67 | 1.70 | 1.99 | 1.19 | 1.50 | 2.38 | 0.96 | 0.52 | 1.92 | 0.83 |
| 3.45 | 1.06 | 0.50 | 0.53 | 0.74 | 0.56 | 1.77 | 1.68 | 2.19 | 1.20 | 1.02 | 2.43 | 0.92 | 0.70 | 2.08 | 0.75 |
| 3.55 | 0.96 | 0.59 | 0.63 | 0.70 | 0.64 | 1.82 | 1.39 | 2.23 | 1.21 | 1.01 | 2.41 | 0.87 | 0.95 | 2.12 | 0.82 |
| 3.65 | 0.90 | 0.65 | 0.68 | 0.72 | 0.74 | 1.29 | 1.15 | 2.28 | 1.14 | 0.68 | 2.32 | 0.84 | 1.06 | 2.08 | 0.78 |
| 3.75 | 0.84 | 0.73 | 0.78 | 0.73 | 0.77 | 1.20 | 0.91 | 2.18 | 0.99 | 0.66 | 2.38 | 0.70 | 1.24 | 2.09 | 0.80 |
| 3.85 | 0.83 | 0.84 | 0.87 | 0.72 | 0.86 | 0.94 | 0.66 | 2.07 | 0.92 | 0.51 | 2.17 | 0.70 | 1.34 | 2.01 | 0.66 |
| 3.95 | 0.82 | 0.91 | 0.99 | 0.76 | 0.88 | 0.87 | 0.54 | 1.98 | 0.76 | 0.29 | 1.94 | 0.59 | 1.45 | 1.76 | 0.57 |
| 4.05 | 0.80 | 1.02 | 1.01 | 0.76 | 0.93 | 0.62 | 0.41 | 1.84 | 0.70 | 0.40 | 1.72 | 0.51 | 1.52 | 1.67 | 0.66 |
| 4.15 | 0.81 | 1.07 | 1.09 | 0.83 | 1.05 | 0.58 | 0.42 | 1.58 | 0.61 | 0.52 | 1.47 | 0.50 | 1.52 | 1.62 | 0.84 |
| 4.25 | 0.80 | 1.14 | 1.16 | 0.88 | 1.10 | 0.50 | 0.49 | 1.35 | 0.61 | 0.44 | 1.21 | 0.52 | 1.45 | 1.34 | 0.70 |
| 4.35 | 0.83 | 1.20 | 1.21 | 0.93 | 1.12 | 0.45 | 0.49 | 1.16 | 0.57 | 0.40 | 1.07 | 0.58 | 1.40 | 1.19 | 0.67 |
| 4.45 | 0.84 | 1.21 | 1.22 | 1.00 | 1.16 | 0.46 | 0.48 | 1.08 | 0.60 | 0.42 | 0.87 | 0.62 | 1.34 | 1.14 | 0.69 |
| 4.55 | 0.86 | 1.22 | 1.22 | 1.05 | 1.15 | 0.45 | 0.52 | 0.90 | 0.66 | 0.60 | 0.85 | 0.58 | 1.29 | 1.02 | 0.75 |
| 4.65 | 0.89 | 1.22 | 1.20 | 1.12 | 1.17 | 0.53 | 0.59 | 0.87 | 0.63 | 0.61 | 0.72 | 0.72 | 1.24 | 0.84 | 0.65 |
| 4.75 | 0.91 | 1.21 | 1.12 | 1.18 | 1.10 | 0.60 | 0.66 | 0.76 | 0.68 | 0.66 | 0.68 | 0.69 | 1.18 | 0.75 | 0.67 |
| 4.85 | 0.95 | 1.16 | 1.11 | 1.19 | 1.12 | 0.62 | 0.73 | 0.70 | 0.78 | 0.66 | 0.59 | 0.82 | 1.10 | 0.79 | 0.78 |
| 4.95 | 0.96 | 1.12 | 1.09 | 1.22 | 1.12 | 0.66 | 0.75 | 0.68 | 0.77 | 0.75 | 0.64 | 0.86 | 1.02 | 0.78 | 0.96 |
| 5.05 | 1.00 | 1.05 | 1.03 | 1.21 | 1.08 | 0.72 | 0.78 | 0.66 | 0.85 | 0.87 | 0.67 | 0.98 | 1.01 | 0.74 | 0.59 |
| 5.15 | 1.03 | 1.05 | 1.04 | 1.18 | 1.00 | 0.77 | 0.92 | 0.68 | 0.94 | 0.99 | 0.62 | 1.06 | 0.97 | 0.75 | 0.95 |
| 5.25 | 1.06 | 1.00 | 0.99 | 1.17 | 1.01 | 0.83 | 0.93 | 0.68 | 0.93 | 0.93 | 0.60 | 0.90 | 0.89 | 0.71 | 1.02 |
| 5.35 | 1.06 | 0.98 | 0.99 | 1.11 | 0.98 | 0.96 | 1.02 | 0.68 | 0.96 | 1.07 | 0.68 | 1.02 | 0.89 | 0.69 | 0.80 |
| 5.45 | 1.06 | 0.97 | 0.96 | 1.06 | 1.04 | 0.99 | 1.10 | 0.65 | 1.06 | 1.00 | 0.69 | 1.26 | 0.85 | 0.71 | 1.11 |
| 5.55 | 1.09 | 0.94 | 0.98 | 1.03 | 0.97 | 1.00 | 1.16 | 0.73 | 1.06 | 1.07 | 0.71 | 1.35 | 0.82 | 0.80 | 0.99 |
| 5.65 | 1.06 | 0.96 | 0.99 | 0.99 | 1.00 | 1.17 | 1.26 | 0.75 | 1.14 | 1.14 | 0.76 | 1.23 | 0.82 | 0.78 | 1.12 |
| 5.75 | 1.07 | 0.94 | 0.98 | 0.96 | 1.02 | 1.09 | 1.18 | 0.82 | 1.20 | 1.27 | 0.79 | 1.21 | 0.82 | 0.81 | 1.15 |
| 5.85 | 1.06 | 0.94 | 0.98 | 0.94 | 0.98 | 1.23 | 1.28 | 0.87 | 1.20 | 1.24 | 0.80 | 1.32 | 0.85 | 0.82 | 1.24 |
| 5.95 | 1.05 | 0.96 | 0.98 | 0.94 | 1.02 | 1.11 | 1.36 | 0.84 | 1.24 | 1.24 | 0.90 | 1.28 | 0.86 | 0.85 | 1.25 |

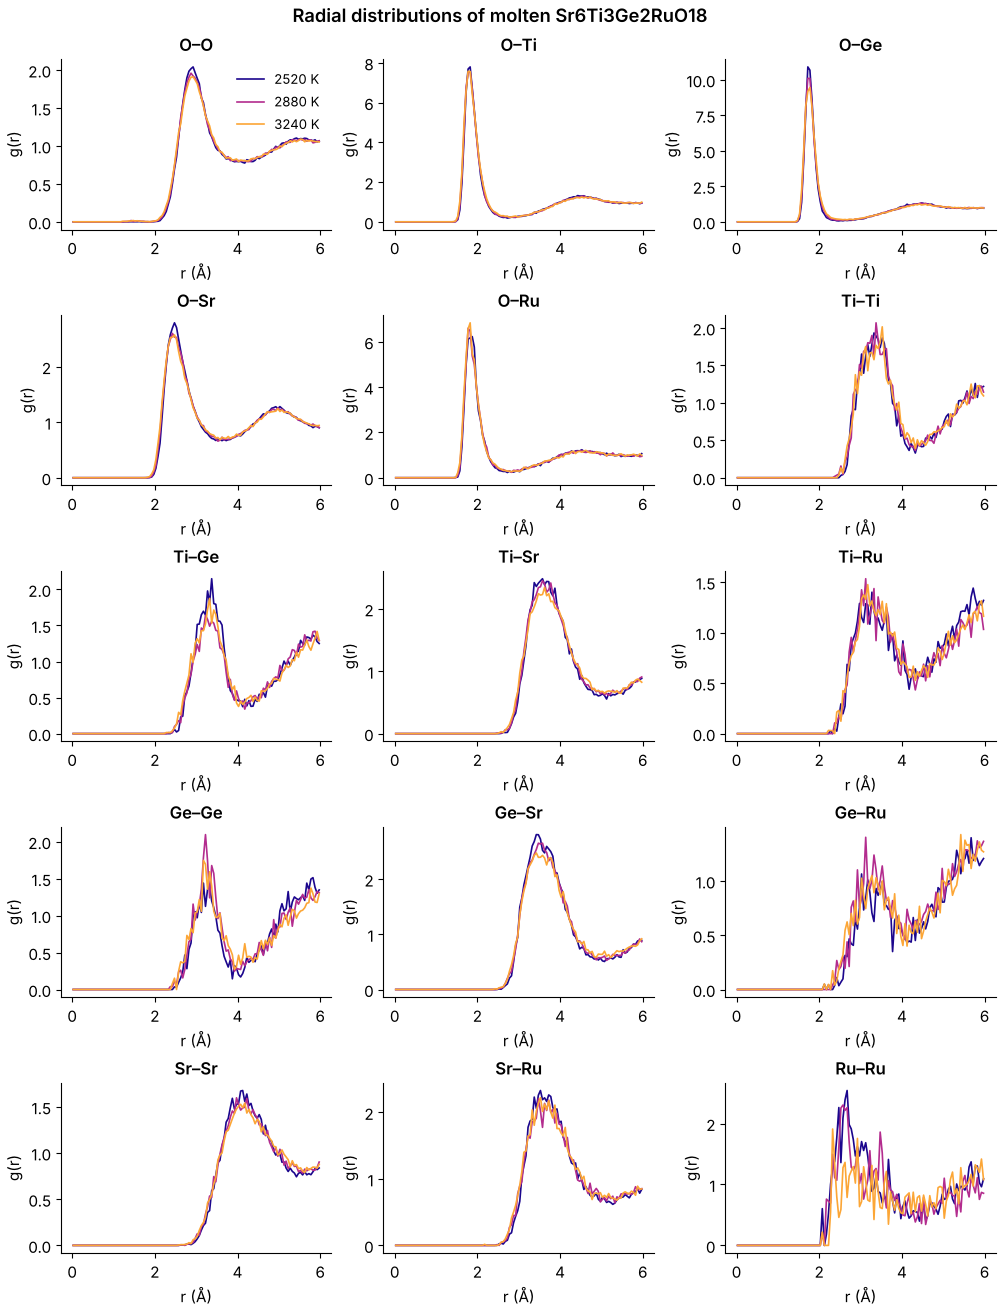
The radial distribution of each pair of elements in molten Sr6Ti3Ge2RuO18, at 2520, 2880 and 3240 K.

The number of neighbours is the integral of 4πr²ρ g(r) out to the minimum after the first peak, on the finer steps. A peak under 0.8 doesn't count, and a pair is left out unless g(r), smoothed, then falls to under 1 and under 0.6 of the peak within the range gathered.

| T (K) | Pair | Peak (Å) | Height | Minimum (Å) | Of the second round the first | Of the first round the second |
| --- | --- | --- | --- | --- | --- | --- |
| 2520 | O–O | 2.93 | 2.0 | 4.15 | 9.22 | 9.22 |
| 2880 | O–O | 2.88 | 2.0 | 4.25 | 9.46 | 9.46 |
| 3240 | O–O | 2.93 | 1.9 | 4.20 | 8.80 | 8.80 |
| 2520 | O–Ti | 1.83 | 7.8 | 2.75 | 0.75 | 4.48 |
| 2880 | O–Ti | 1.83 | 7.6 | 2.90 | 0.76 | 4.53 |
| 3240 | O–Ti | 1.78 | 7.6 | 2.80 | 0.73 | 4.40 |
| 2520 | O–Ge | 1.73 | 10.9 | 2.50 | 0.45 | 4.02 |
| 2880 | O–Ge | 1.73 | 10.1 | 2.50 | 0.44 | 3.97 |
| 3240 | O–Ge | 1.78 | 9.5 | 2.65 | 0.44 | 3.97 |
| 2520 | O–Sr | 2.48 | 2.8 | 3.70 | 2.42 | 7.26 |
| 2880 | O–Sr | 2.43 | 2.6 | 3.60 | 2.22 | 6.66 |
| 3240 | O–Sr | 2.48 | 2.6 | 3.60 | 2.13 | 6.39 |
| 2520 | O–Ru | 1.88 | 6.2 | 2.75 | 0.23 | 4.11 |
| 2880 | O–Ru | 1.78 | 6.6 | 2.85 | 0.23 | 4.15 |
| 3240 | O–Ru | 1.83 | 6.8 | 2.85 | 0.23 | 4.05 |
| 2520 | Ti–Ti | 3.33 | 1.9 | 4.35 | 1.55 | 1.55 |
| 2880 | Ti–Ti | 3.38 | 2.1 | 4.35 | 1.56 | 1.56 |
| 3240 | Ti–Ti | 3.53 | 2.0 | 4.35 | 1.48 | 1.48 |
| 2520 | Ti–Ge | 3.38 | 2.1 | 4.35 | 0.96 | 1.43 |
| 2880 | Ti–Ge | 3.23 | 1.6 | 4.20 | 0.78 | 1.16 |
| 3240 | Ti–Ge | 3.33 | 1.9 | 4.10 | 0.77 | 1.15 |
| 2520 | Ti–Sr | 3.58 | 2.5 | 5.15 | 6.70 | 3.35 |
| 2880 | Ti–Sr | 3.58 | 2.5 | 5.15 | 6.54 | 3.27 |
| 3240 | Ti–Sr | 3.62 | 2.3 | 5.10 | 6.14 | 3.07 |
| 2520 | Ti–Ru | 3.28 | 1.4 | 4.20 | 0.41 | 1.22 |
| 2880 | Ti–Ru | 3.12 | 1.5 | 4.35 | 0.45 | 1.34 |
| 3240 | Ti–Ru | 3.18 | 1.5 | 4.35 | 0.43 | 1.30 |
| 2520 | Ge–Ge | 3.18 | 1.4 | 4.10 | 0.53 | 0.53 |
| 2880 | Ge–Ge | 3.23 | 2.1 | 4.00 | 0.62 | 0.62 |
| 3240 | Ge–Ge | 3.18 | 1.7 | 4.00 | 0.57 | 0.57 |
| 2520 | Ge–Sr | 3.43 | 2.8 | 5.05 | 6.75 | 2.25 |
| 2880 | Ge–Sr | 3.58 | 2.7 | 5.15 | 6.67 | 2.22 |
| 3240 | Ge–Sr | 3.43 | 2.5 | 5.25 | 6.59 | 2.20 |
| 2520 | Ge–Ru | 3.03 | 1.1 | 4.15 | 0.28 | 0.56 |
| 2880 | Ge–Ru | 3.12 | 1.4 | 4.05 | 0.31 | 0.61 |
| 3240 | Ge–Ru | 3.28 | 1.1 | 4.05 | 0.27 | 0.54 |
| 2520 | Sr–Sr | 4.12 | 1.7 | 5.45 | 6.72 | 6.72 |
| 2880 | Sr–Sr | 3.98 | 1.6 | 5.60 | 6.95 | 6.95 |
| 3240 | Sr–Sr | 4.17 | 1.5 | 5.65 | 6.83 | 6.83 |
| 2520 | Sr–Ru | 3.53 | 2.3 | 5.30 | 1.18 | 7.07 |
| 2880 | Sr–Ru | 3.73 | 2.2 | 5.10 | 1.04 | 6.26 |
| 3240 | Sr–Ru | 3.53 | 2.2 | 5.40 | 1.14 | 6.86 |
| 2520 | Ru–Ru | 2.68 | 2.5 | 4.45 | 0.59 | 0.59 |
| 2880 | Ru–Ru | 2.58 | 2.3 | 3.10 | 0.21 | 0.21 |

The same integral, out to about a covalent bond's length, shows bonds between elements that were given negative nominal charges, which those charges don't allow for. The crystal's are counted for as many atoms. All runs began from one melt, so any beyond the crystal's may have formed while that was made.

| T (K) | Pair | Within (Å) | Bonds in the box |
| --- | --- | --- | --- |
| crystal at rest | O–O | 1.70 | 0.0 |
| 3240 | O–O | 1.70 | 0.6 |

## Diffusion

The mean squared displacement of O, in Å²:

| Time (ps) | 2520 K | 2880 K | 3240 K |
| --- | --- | --- | --- |
| 0.1 | 0.80 | 0.96 | 1.13 |
| 0.2 | 1.40 | 1.75 | 2.12 |
| 0.3 | 1.89 | 2.43 | 2.99 |
| 0.4 | 2.31 | 3.03 | 3.79 |
| 0.7 | 3.41 | 4.65 | 5.94 |
| 1.2 | 4.95 | 7.09 | 9.13 |
| 1.9 | 6.90 | 10.29 | 13.35 |
| 3.1 | 9.99 | 15.41 | 20.20 |
| 5.0 | 14.54 | 22.99 | 30.81 |
| 7.5 | 19.93 | 32.94 | 44.75 |
| 10.0 | 25.17 | 42.72 | 58.59 |
| 12.5 | 30.19 | 53.13 | 72.33 |
| 15.0 | 34.85 | 63.80 | 86.66 |
| 17.5 | 39.97 | 75.06 | 101.08 |
| 20.0 | 45.13 | 85.83 | 114.47 |

The mean squared displacement of Ti, in Å²:

| Time (ps) | 2520 K | 2880 K | 3240 K |
| --- | --- | --- | --- |
| 0.1 | 0.36 | 0.43 | 0.50 |
| 0.2 | 0.67 | 0.85 | 1.02 |
| 0.3 | 0.92 | 1.21 | 1.49 |
| 0.4 | 1.14 | 1.54 | 1.93 |
| 0.7 | 1.69 | 2.43 | 3.15 |
| 1.2 | 2.47 | 3.88 | 5.05 |
| 1.9 | 3.52 | 5.91 | 7.67 |
| 3.1 | 5.25 | 9.31 | 12.23 |
| 5.0 | 7.96 | 14.65 | 19.35 |
| 7.5 | 11.46 | 21.61 | 28.82 |
| 10.0 | 14.64 | 28.99 | 37.91 |
| 12.5 | 17.96 | 36.77 | 46.81 |
| 15.0 | 20.35 | 45.39 | 56.16 |
| 17.5 | 23.92 | 54.35 | 65.44 |
| 20.0 | 26.69 | 62.41 | 74.98 |

The mean squared displacement of Ge, in Å²:

| Time (ps) | 2520 K | 2880 K | 3240 K |
| --- | --- | --- | --- |
| 0.1 | 0.32 | 0.38 | 0.45 |
| 0.2 | 0.62 | 0.80 | 0.98 |
| 0.3 | 0.86 | 1.16 | 1.47 |
| 0.4 | 1.05 | 1.48 | 1.93 |
| 0.7 | 1.55 | 2.35 | 3.19 |
| 1.2 | 2.28 | 3.68 | 5.12 |
| 1.9 | 3.24 | 5.50 | 7.80 |
| 3.1 | 4.83 | 8.58 | 12.49 |
| 5.0 | 7.26 | 13.36 | 19.58 |
| 7.5 | 10.44 | 19.80 | 29.25 |
| 10.0 | 13.79 | 26.31 | 37.74 |
| 12.5 | 16.73 | 32.69 | 45.69 |
| 15.0 | 19.19 | 39.51 | 54.23 |
| 17.5 | 22.20 | 46.07 | 62.90 |
| 20.0 | 25.23 | 52.18 | 70.49 |

The mean squared displacement of Sr, in Å²:

| Time (ps) | 2520 K | 2880 K | 3240 K |
| --- | --- | --- | --- |
| 0.1 | 0.48 | 0.56 | 0.63 |
| 0.2 | 1.06 | 1.30 | 1.51 |
| 0.3 | 1.45 | 1.85 | 2.23 |
| 0.4 | 1.77 | 2.32 | 2.88 |
| 0.7 | 2.58 | 3.58 | 4.64 |
| 1.2 | 3.74 | 5.48 | 7.38 |
| 1.9 | 5.28 | 8.11 | 11.20 |
| 3.1 | 7.84 | 12.63 | 17.70 |
| 5.0 | 12.14 | 19.72 | 27.68 |
| 7.5 | 18.04 | 29.19 | 40.76 |
| 10.0 | 24.22 | 38.24 | 52.43 |
| 12.5 | 30.51 | 47.42 | 64.16 |
| 15.0 | 36.27 | 56.89 | 75.63 |
| 17.5 | 42.96 | 66.38 | 87.64 |
| 20.0 | 48.33 | 73.77 | 98.97 |

The mean squared displacement of Ru, in Å²:

| Time (ps) | 2520 K | 2880 K | 3240 K |
| --- | --- | --- | --- |
| 0.1 | 0.35 | 0.41 | 0.47 |
| 0.2 | 0.82 | 1.01 | 1.19 |
| 0.3 | 1.21 | 1.56 | 1.89 |
| 0.4 | 1.53 | 2.05 | 2.54 |
| 0.7 | 2.33 | 3.38 | 4.23 |
| 1.2 | 3.46 | 5.48 | 6.84 |
| 1.9 | 4.87 | 8.39 | 10.44 |
| 3.1 | 7.14 | 13.05 | 16.41 |
| 5.0 | 10.28 | 20.29 | 25.25 |
| 7.5 | 14.19 | 29.74 | 35.92 |
| 10.0 | 18.07 | 39.69 | 46.97 |
| 12.5 | 22.06 | 50.19 | 59.21 |
| 15.0 | 24.76 | 59.95 | 72.20 |
| 17.5 | 28.28 | 71.43 | 84.35 |
| 20.0 | 33.06 | 80.12 | 98.80 |

D is a sixth of the slope between a tenth and four tenths of the run, with an error from resampling the atoms. The table has it in 10⁻⁵ cm²/s, which is a tenth of an Å²/ps.

| Element | 2520 K | 2880 K | 3240 K |
| --- | --- | --- | --- |
| O | 3.37 ± 0.13 | 7.00 ± 0.23 | 9.33 ± 0.35 |
| Ti | 2.07 ± 0.16 | 5.36 ± 0.49 | 6.15 ± 0.46 |
| Ge | 1.97 ± 0.25 | 4.34 ± 0.44 | 5.63 ± 0.62 |
| Sr | 4.06 ± 0.25 | 6.08 ± 0.40 | 7.88 ± 0.49 |
| Ru | 2.46 ± 0.43 | 6.74 ± 1.16 | 8.16 ± 1.46 |

## Ionic conductivity

If the ions moved independently with their nominal charges, σ would be Σ N q² D / (V kT), which is 16.02 S/cm when q is in e, D in Å²/ps, V in Å³ and kT in eV. At 2520 K that is 16.02 × (288 × 2² × 0.3370 + 48 × 4² × 0.2067 + 32 × 4² × 0.1972 + 96 × 2² × 0.4058 + 16 × 4² × 0.2458)/(8711 × 0.2172) = 7.34 S/cm. Ions that are bound in a complex move together and carry less. So the second value uses the growth of the squared total dipole, Σ q r, between 1 and 3 ps, in the place of 6 t Σ N q² D. Its error is from five blocks.

| T (K) | Independent (S/cm) | Dipole's growth over 6 t V (e²/Å ps) | Together (S/cm) |
| --- | --- | --- | --- |
| 2520 | 7.34 ± 0.23 | 4.57e-2 ± 7.91e-3 | 3.37 ± 0.58 |
| 2880 | 13.19 ± 0.43 | 7.44e-2 ± 9.19e-3 | 4.80 ± 0.59 |
| 3240 | 14.26 ± 0.46 | 1.32e-1 ± 2.95e-2 | 7.56 ± 1.69 |

## Viscosity

The viscosity is V/kT times the integral of a shear stress's correlation with itself. Five independent shear stresses were followed, each in two halves of the run, and the error is the standard error of those ten. The table has the integral in mPa s against its upper limit.

| Limit (ps) | 2520 K | 2880 K | 3240 K |
| --- | --- | --- | --- |
| 0.2 | 2.42 ± 0.13 | 1.81 ± 0.13 | 1.60 ± 0.07 |
| 0.4 | 3.15 ± 0.23 | 2.23 ± 0.21 | 2.00 ± 0.14 |
| 0.6 | 3.68 ± 0.32 | 2.53 ± 0.28 | 2.20 ± 0.18 |
| 0.8 | 3.95 ± 0.38 | 2.62 ± 0.34 | 2.25 ± 0.16 |
| 1.0 | 4.15 ± 0.43 | 2.72 ± 0.38 | 2.22 ± 0.18 |
| 1.2 | 4.33 ± 0.50 | 2.72 ± 0.46 | 2.14 ± 0.20 |
| 1.4 | 4.39 ± 0.59 | 2.66 ± 0.50 | 2.08 ± 0.24 |
| 1.6 | 4.33 ± 0.70 | 2.77 ± 0.56 | 2.03 ± 0.25 |
| 1.8 | 4.25 ± 0.77 | 2.79 ± 0.57 | 2.08 ± 0.27 |
| 2.0 | 4.13 ± 0.85 | 2.80 ± 0.55 | 2.12 ± 0.28 |
| 2.2 | 4.10 ± 0.92 | 2.81 ± 0.56 | 2.19 ± 0.33 |
| 2.4 | 4.06 ± 1.02 | 2.75 ± 0.58 | 2.23 ± 0.35 |
| 2.6 | 4.13 ± 1.10 | 2.68 ± 0.58 | 2.31 ± 0.37 |
| 2.8 | 4.28 ± 1.14 | 2.61 ± 0.60 | 2.26 ± 0.37 |
| 3.0 | 4.37 ± 1.20 | 2.59 ± 0.64 | 2.17 ± 0.40 |
| 3.2 | 4.48 ± 1.22 | 2.69 ± 0.62 | 2.11 ± 0.41 |
| 3.4 | 4.51 ± 1.25 | 2.72 ± 0.60 | 1.99 ± 0.40 |
| 3.6 | 4.47 ± 1.30 | 2.88 ± 0.62 | 1.94 ± 0.39 |
| 3.8 | 4.45 ± 1.32 | 2.95 ± 0.63 | 1.93 ± 0.42 |
| 4.0 | 4.50 ± 1.39 | 3.10 ± 0.64 | 1.82 ± 0.46 |

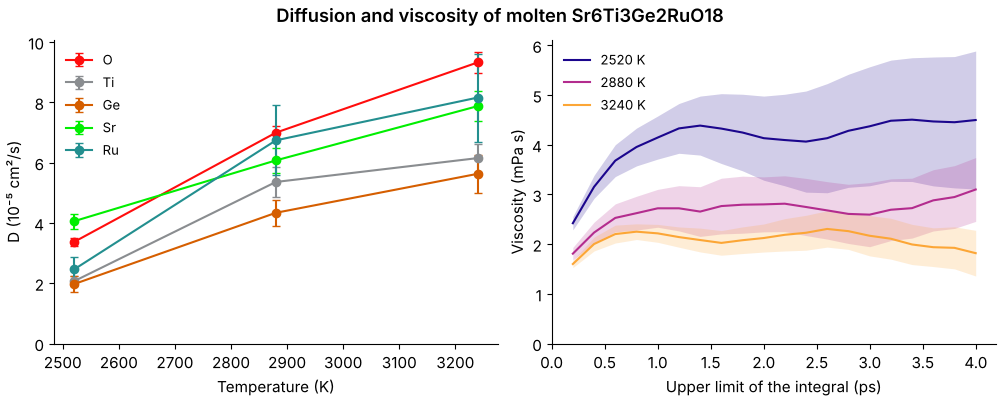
Each element's diffusion coefficient in molten Sr6Ti3Ge2RuO18 against temperature (left), and the Green–Kubo integral of its shear stress with its standard error (right). Its noise grows with the limit, so a viscosity is read from the first stretch that rises by under 15%, if there is one, and leaves out any later drift.

Noise grows with the limit, so the value taken is the mean over the first stretch, from 0.6, 1, 1.4 or 2 ps to twice that, in which the integral rises by under 15%. Half that stretch's change is added to its error in quadrature. Failing such a stretch the last is used, and gives only a lower limit if the rise is larger than the error. At 2520 K it is 4.26 ± 0.64 mPa s, from 1 to 2 ps. At 2880 K it is 2.65 ± 0.38 mPa s, from 0.6 to 1.2 ps. At 3240 K it is 2.20 ± 0.18 mPa s, from 0.6 to 1.2 ps.
